# Local structure and the atoms' vibrations: Na5SbO, polymorph S1

The nominal charges in Na5SbO are Na +1, Sb -3 and O -2.

The phonons here are calculated in the learned interatomic potential that was used for the structure search.

Total scattering and X-ray absorption fine structure see distances between atoms, blurred by vibration. Neighbours tend to move together, so the blur is less than their separate motions would give. For two atoms joined by the unit vector d, the mean square relative displacement is σ² = d·U₁·d + d·U₂·d − 2⟨(d·u₁)(d·u₂)⟩, where U is an atom's own mean square displacement and the last term is summed over all the phonons with their phases.

## Polymorph S1

The phonons are the learned potential's, from a supercell of 252 atoms and a mesh of 12×12×4 wave vectors. Distances are those of its static structure, with no thermal expansion.

### Near contacts

Each row is a set of contacts that symmetry makes equal, in the first shell of its two elements. Two elements are listed if their shortest distance is within 1.25 times the larger of their nearest-neighbour distances. A shell ends at the widest gap in their distances that begins within 1.35 times the shortest. σ² is in Å². The last column is the share of the two atoms' separate motion at 300 K that their moving together removes.

| Pair | Length (Å) | In the primitive cell | σ² at 20 K | σ² at 100 K | σ² at 200 K | σ² at 300 K | σ² at 450 K | σ² at 600 K | Correlation |
| --- | --- | --- | --- | --- | --- | --- | --- | --- | --- |
| Na–O | 2.280 | 8 | 0.0059 | 0.0063 | 0.0081 | 0.0106 | 0.0147 | 0.0191 | 59% |
| Na–O | 2.294 | 8 | 0.0060 | 0.0064 | 0.0083 | 0.0108 | 0.0151 | 0.0196 | 59% |
| Na–O | 2.377 | 8 | 0.0073 | 0.0085 | 0.0120 | 0.0163 | 0.0233 | 0.0306 | 45% |
| Na–O | 2.429 | 4 | 0.0084 | 0.0101 | 0.0150 | 0.0209 | 0.0302 | 0.0397 | 35% |
| Na–Na | 2.819 | 4 | 0.0069 | 0.0079 | 0.0115 | 0.0158 | 0.0228 | 0.0299 | 56% |
| Na–Na | 2.860 | 8 | 0.0075 | 0.0089 | 0.0134 | 0.0188 | 0.0272 | 0.0358 | 61% |
| Na–Na | 2.932 | 8 | 0.0072 | 0.0084 | 0.0125 | 0.0174 | 0.0251 | 0.0330 | 53% |
| Na–Na | 2.959 | 8 | 0.0071 | 0.0084 | 0.0124 | 0.0171 | 0.0248 | 0.0326 | 48% |
| Na–Na | 3.030 | 8 | 0.0084 | 0.0108 | 0.0171 | 0.0242 | 0.0354 | 0.0467 | 48% |
| Na–Na | 3.066 | 4 | 0.0080 | 0.0099 | 0.0154 | 0.0217 | 0.0316 | 0.0416 | 56% |
| Na–Sb | 3.241 | 8 | 0.0063 | 0.0096 | 0.0164 | 0.0238 | 0.0351 | 0.0465 | 35% |
| Na–Sb | 3.249 | 8 | 0.0063 | 0.0092 | 0.0156 | 0.0225 | 0.0332 | 0.0439 | 34% |
| Na–Sb | 3.268 | 8 | 0.0065 | 0.0097 | 0.0165 | 0.0239 | 0.0353 | 0.0468 | 32% |
| Na–Sb | 3.327 | 8 | 0.0063 | 0.0096 | 0.0165 | 0.0239 | 0.0353 | 0.0468 | 24% |
| Na–Sb | 3.350 | 8 | 0.0069 | 0.0107 | 0.0185 | 0.0269 | 0.0398 | 0.0527 | 24% |
| Na–Sb | 3.546 | 8 | 0.0097 | 0.0194 | 0.0358 | 0.0529 | 0.0787 | 0.1047 | 6% |
| Na–Sb | 3.586 | 4 | 0.0098 | 0.0190 | 0.0350 | 0.0516 | 0.0768 | 0.1022 | 5% |

Where a shell is narrow, a measurement sees its thermal σ² and the static variance of its lengths added together. By kind, and split at any gap of over 0.2 Å, these are:

| Pair | Contacts in the primitive cell | Mean length (Å) | Static variance (Å²) | Thermal σ² at 20 K (Å²) | At 300 K | Range of lengths (Å) | Range of σ² at 300 K |
| --- | --- | --- | --- | --- | --- | --- | --- |
| Na–O | 28 | 2.333 | 0.0031 | 0.0067 | 0.0138 | 2.280 to 2.429 | 0.0106 to 0.0209 |
| Na–Na | 40 | 2.945 | 0.0060 | 0.0075 | 0.0193 | 2.819 to 3.066 | 0.0158 to 0.0242 |
| Na–Sb | 52 | 3.350 | 0.0147 | 0.0072 | 0.0307 | 3.241 to 3.586 | 0.0225 to 0.0529 |

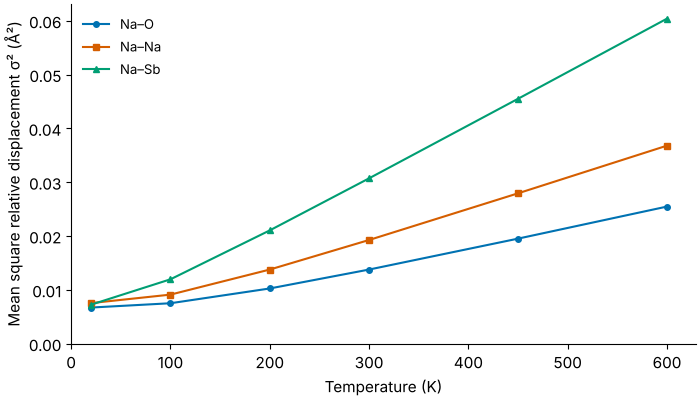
The mean σ² of each kind of near contact in S1. A stiff bond has a small value that rises slowly.

### Pair distribution

Every pair within 13.5 Å adds a Gaussian of variance σ² at its distance. With ρᵢⱼ(r) the pairs of two elements per Å and per atom, each counted from both of its atoms, ρ the atoms per Å³ and w an element's weight, G(r) = Σ wᵢ·wⱼ·ρᵢⱼ(r)/(⟨w⟩²·r) − 4πr·ρ. Here ρ = 1/21.410. For X-rays w is taken as the atomic number, and for neutrons it is the natural element's scattering length in pymatgen's table. At 300 K, in 1/Å²:

| r (Å) | X-rays | neutrons |
| --- | --- | --- |
| 1.20 | −0.70 | −0.70 |
| 1.30 | −0.76 | −0.76 |
| 1.40 | −0.82 | −0.82 |
| 1.50 | −0.88 | −0.88 |
| 1.60 | −0.94 | −0.94 |
| 1.70 | −1.00 | −1.00 |
| 1.80 | −1.06 | −1.06 |
| 1.90 | −1.11 | −1.11 |
| 2.00 | −1.15 | −1.10 |
| 2.10 | −1.06 | −0.61 |
| 2.20 | −0.69 | 0.87 |
| 2.30 | −0.43 | 1.94 |
| 2.40 | −0.72 | 1.04 |
| 2.50 | −1.14 | −0.32 |
| 2.60 | −1.31 | −0.97 |
| 2.70 | −1.17 | −0.88 |
| 2.80 | −0.78 | −0.29 |
| 2.90 | −0.28 | 0.29 |
| 3.00 | 0.40 | 0.58 |
| 3.10 | 1.64 | 0.95 |
| 3.20 | 3.17 | 1.58 |
| 3.30 | 3.76 | 1.88 |
| 3.40 | 2.83 | 1.40 |
| 3.50 | 1.23 | 0.54 |
| 3.60 | −0.05 | −0.07 |
| 3.70 | −0.82 | −0.43 |
| 3.80 | −1.30 | −0.87 |
| 3.90 | −1.61 | −1.26 |
| 4.00 | −1.76 | −1.40 |
| 4.10 | −1.79 | −1.38 |
| 4.20 | −1.62 | −1.16 |
| 4.30 | −1.23 | −0.64 |
| 4.40 | −0.87 | −0.12 |
| 4.50 | −0.77 | 0.13 |
| 4.60 | −0.76 | 0.25 |
| 4.70 | −0.81 | 0.25 |
| 4.80 | −1.11 | −0.11 |
| 4.90 | −1.30 | −0.55 |
| 5.00 | −0.79 | −0.58 |
| 5.10 | 0.34 | −0.09 |
| 5.20 | 1.35 | 0.61 |
| 5.30 | 1.89 | 1.15 |
| 5.40 | 2.44 | 1.35 |
| 5.50 | 3.17 | 1.23 |
| 5.60 | 3.37 | 0.82 |
| 5.70 | 2.63 | 0.32 |
| 5.80 | 1.67 | 0.06 |
| 5.90 | 1.13 | 0.07 |
| 6.00 | 0.71 | 0.02 |
| 6.10 | 0.22 | −0.22 |
| 6.20 | 0.00 | −0.44 |
| 6.30 | −0.09 | −0.59 |
| 6.40 | −0.62 | −0.74 |
| 6.50 | −1.36 | −0.79 |
| 6.60 | −1.71 | −0.65 |
| 6.70 | −1.60 | −0.46 |
| 6.80 | −1.25 | −0.31 |
| 6.90 | −0.86 | −0.16 |
| 7.00 | −0.67 | 0.00 |
| 7.10 | −0.68 | 0.25 |
| 7.20 | −0.67 | 0.62 |
| 7.30 | −0.58 | 0.89 |
| 7.40 | −0.59 | 0.73 |
| 7.50 | −0.74 | 0.23 |
| 7.60 | −0.87 | −0.19 |
| 7.70 | −0.92 | −0.34 |
| 7.80 | −0.98 | −0.39 |
| 7.90 | −1.08 | −0.48 |
| 8.00 | −1.13 | −0.57 |

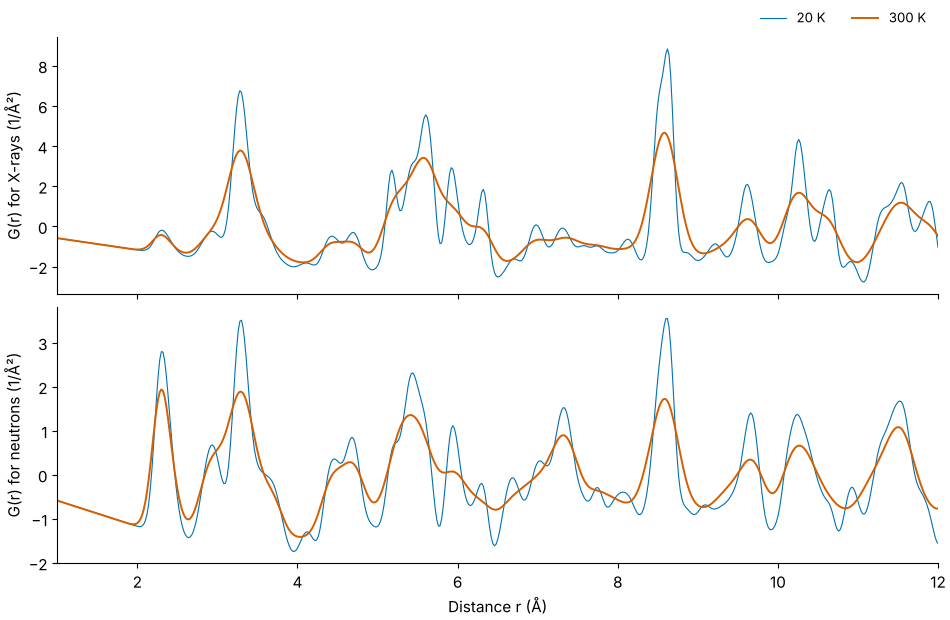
The reduced pair distribution function of S1 at 20 and 300 K, weighted for X-rays and for neutrons. The peaks' widths come from harmonic vibration alone, with no instrument's blur.

### Kinetic energies and isotopes

An atom's kinetic energy K is half of its share of every mode's energy, and its mean force constant is its mass times its mean square angular frequency. K exceeds the classical 3kT/2 by an amount that, when hot, goes as the force constant over the mass, so among one element's sites the stiffest draws the heavy isotopes most. Modes too soft to count elsewhere are given their classical energy here. For a nominal isotope one unit heavier than the element's mean mass m, whether or not it has one, ln β = (K/kT − 3/2)/(m + 1), to first order in the mass. For the first site below at 300 K that is (45.892/25.852 − 1.5)/(16.00 + 1) = 16.19×10⁻³. Between two phases at equilibrium the difference of their 1000 ln β is the vibrational part of the fractionation, per thousand. In the heaviest elements the nucleus's size matters more.

| Element | Atoms | Nearest neighbour (Å) | K at 20 K (meV) | K at 300 K | K at 600 K | Force constant (N/m) | 1000 ln β at 300 K | At 600 K |
| --- | --- | --- | --- | --- | --- | --- | --- | --- |
| O | 4 | 2.280 | 28.416 | 45.892 | 81.227 | 94 | 16.19 | 4.18 |
| Na | 8 | 2.294 | 16.913 | 41.518 | 78.948 | 51 | 4.42 | 1.12 |
| Na | 8 | 2.280 | 15.177 | 41.068 | 78.718 | 43 | 3.69 | 0.94 |
| Na | 4 | 2.429 | 13.596 | 40.582 | 78.468 | 33 | 2.91 | 0.74 |
| Sb | 4 | 3.241 | 7.726 | 39.334 | 77.835 | 54 | 0.18 | 0.04 |

## Limits

As a test, six supercells were drawn from the harmonic phonons' own distribution of displacements, with zero-point motion. This is the rms force that the harmonic constants miss in them, as a share of the whole, at the first of 100, 300 and 600 K where it passes 40%. A large share need not shift an element's mean frequency much.

| T (K) | All atoms of S1 | O | Na | Sb |
| --- | --- | --- | --- | --- |
| 600 | 47% | 51% | 46% | 42% |

The motion is harmonic, so the peaks are symmetric. These values have no error bar of their own. In S1 47% of the rms force at 600 K isn't harmonic, so its values at that temperature and above are rough. No separate long-range electric term is added to the phonons, so the splitting of longitudinal from transverse optical modes is missing at Γ and rough near it. The list of Na–Na contacts stops at a gap after 3.066 Å. The next, at 3.265 Å, is still a close one, so the count doesn't give the coordination number.
